# Infrared spectrum and reflectivity: Ca9Ge4Kr5O27, polymorph S36

The nominal charges in Ca9Ge4Kr5O27 are Ca +2, Ge +4, Kr +4 and O -2.

## The lines

A vibration absorbs infrared light if it moves charge. Its dipole p is the sum over the atoms of the Born charge times the mass-weighted eigenvector over the root of the mass. The modes are from r²SCAN+rVV10 and the Born charges from HSE06, both in our DFT code. A line's strength, averaged over directions, is 974.88 |p|² in km/mol of cells, with p in e/√amu. For the strongest, at 1183 cm⁻¹ (A), that is 974.88 × 3.85906 = 3762.1 km/mol, and the cell holds one formula unit.

The log of the vibrations tells of the spins.

| cm⁻¹ | µm | Symmetry | Strength (km/mol per formula unit) | Share of all (%) | Share along x, y, z (%) | Kinetic energy and motion |
| --- | --- | --- | --- | --- | --- | --- |
| 15.3 | 653.4 | A | 6.55 | 0.0 | 26 36 39 | Kr 47%, O 40% |
| 19.7 | 508.0 | A | 1.26 | 0.0 | 6 23 71 | Kr 66%, O 21% |
| 22.3 | 449.3 | A | 48.4 | 0.2 | 30 37 32 | O 40%, Ca 30%, Kr 23% |
| 27.5 | 363.9 | A | 4.71 | 0.0 | 10 32 58 | Kr 77% |
| 29.5 | 339.4 | A | 0.309 | 0.0 | 15 12 73 | Kr 69%, O 26% |
| 32.2 | 310.8 | A | 2.08 | 0.0 | 5 46 49 | Kr 68%, O 25% |
| 35.4 | 282.3 | A | 0.538 | 0.0 | 3 82 15 | Kr 86% |
| 36.7 | 272.3 | A | 0.351 | 0.0 | 82 11 7 | Kr 83%, O 15% |
| 39.7 | 251.8 | A | 1.77 | 0.0 | 26 24 49 | Kr 86% |
| 41.0 | 243.7 | A | 1.36 | 0.0 | 55 31 14 | O 59%, Kr 34% |
| 41.9 | 238.5 | A | 0.598 | 0.0 | 65 17 18 | Kr 75%, O 25% |
| 44.7 | 223.7 | A | 0.702 | 0.0 | 90 4 6 | Kr 70%, O 22% |
| 47.6 | 210.3 | A | 0.928 | 0.0 | 50 8 42 | Kr 89% |
| 50.4 | 198.4 | A | 0.132 | 0.0 | 88 8 4 | Kr 74%, O 22% |
| 53.6 | 186.5 | A | 12.3 | 0.1 | 68 17 15 | O 36%, Ca 30%, Kr 20% |
| 56.2 | 178.0 | A | 0.903 | 0.0 | 60 38 2 | Kr 72%, O 22% |
| 59.6 | 167.8 | A | 0.633 | 0.0 | 0 100 0 | O 56%, Kr 26% |
| 62.4 | 160.4 | A | 0.476 | 0.0 | 67 23 10 | O 84% |
| 65.5 | 152.6 | A | 0.124 | 0.0 | 57 43 0 | O 60%, Kr 33% |
| 69.9 | 143.1 | A | 0.919 | 0.0 | 57 19 24 | Kr 65%, O 28% |
| 73.0 | 137.0 | A | 9.63 | 0.0 | 56 28 16 | O 58%, Kr 19% |
| 73.4 | 136.2 | A | 13.1 | 0.1 | 90 0 10 | O 71% |
| 77.1 | 129.8 | A | 18.6 | 0.1 | 74 26 0 | O 61%, Ca 18% |
| 78.4 | 127.6 | A | 4.69 | 0.0 | 7 76 17 | Kr 52%, O 35% |
| 79.3 | 126.1 | A | 5.00 | 0.0 | 12 85 3 | O 64%, Kr 16% |
| 82.9 | 120.6 | A | 30.7 | 0.2 | 53 35 12 | O 59%, Kr 20% |
| 85.2 | 117.4 | A | 9.17 | 0.0 | 30 69 0 | O 62%, Ca 20% |
| 88.1 | 113.5 | A | 38.7 | 0.2 | 100 0 0 | O 56%, Ca 23%, Ge 16% |
| 93.4 | 107.1 | A | 7.53 | 0.0 | 78 22 0 | O 77% |
| 99.6 | 100.4 | A | 0.122 | 0.0 | 20 1 79 | O 89% |
| 101.0 | 99.0 | A | 0.955 | 0.0 | 87 1 13 | O 69% |
| 104.2 | 96.0 | A | 11.9 | 0.1 | 70 23 7 | O 74% |
| 106.1 | 94.2 | A | 14.4 | 0.1 | 96 0 4 | O 78% |
| 108.9 | 91.8 | A | 7.69 | 0.0 | 1 28 71 | O 48%, Ca 29%, Ge 19% |
| 114.7 | 87.2 | A | 17.0 | 0.1 | 92 7 1 | O 63%, Ca 18%, Ge 18% |
| 116.6 | 85.8 | A | 1.65 | 0.0 | 93 0 7 | O 87% |
| 120.7 | 82.8 | A | 32.1 | 0.2 | 1 98 1 | O 62%, Ca 27% |
| 124.5 | 80.3 | A | 8.73 | 0.0 | 70 5 25 | O 43%, Ca 30%, Ge 24% |
| 127.9 | 78.2 | A | 67.4 | 0.3 | 66 34 0 | O 54%, Ca 36% |
| 131.1 | 76.2 | A | 13.8 | 0.1 | 8 62 29 | O 60%, Ca 28% |
| 134.0 | 74.6 | A | 56.5 | 0.3 | 99 0 0 | O 56%, Ca 25%, Ge 18% |
| 138.5 | 72.2 | A | 14.0 | 0.1 | 71 27 2 | O 65%, Ca 23% |
| 139.5 | 71.7 | A | 67.2 | 0.3 | 10 82 7 | O 49%, Ca 31%, Ge 19% |
| 146.1 | 68.4 | A | 10.2 | 0.1 | 21 65 14 | O 57%, Ca 23%, Ge 20% |
| 154.4 | 64.8 | A | 38.4 | 0.2 | 96 2 2 | O 74%, Ca 18% |
| 156.3 | 64.0 | A | 24.4 | 0.1 | 60 37 4 | Ca 49%, O 36% |
| 159.5 | 62.7 | A | 212 | 1.1 | 98 2 0 | O 41%, Ca 41%, Ge 18% |
| 161.7 | 61.9 | A | 17.6 | 0.1 | 7 43 50 | O 49%, Ca 29%, Ge 21% |
| 165.1 | 60.6 | A | 125 | 0.6 | 71 23 6 | O 56%, Ca 26%, Ge 18% |
| 169.5 | 59.0 | A | 26.3 | 0.1 | 8 89 3 | O 55%, Ca 37% |
| 172.1 | 58.1 | A | 66.5 | 0.3 | 39 48 13 | O 49%, Ca 45% |
| 175.0 | 57.1 | A | 14.1 | 0.1 | 95 1 4 | O 55%, Ca 35% |
| 180.4 | 55.4 | A | 44.4 | 0.2 | 64 1 34 | Ca 60%, O 33% |
| 185.0 | 54.1 | A | 2.53 | 0.0 | 93 2 5 | O 45%, Ca 44% |
| 188.3 | 53.1 | A | 29.7 | 0.1 | 44 46 9 | Ca 51%, O 36% |
| 191.2 | 52.3 | A | 78.5 | 0.4 | 40 15 44 | Ca 58%, O 37% |
| 194.9 | 51.3 | A | 28.1 | 0.1 | 63 35 2 | O 66%, Ca 23% |
| 198.2 | 50.4 | A | 15.8 | 0.1 | 48 47 5 | Ca 54%, O 40% |
| 201.9 | 49.5 | A | 43.5 | 0.2 | 25 29 46 | O 44%, Ca 44% |
| 203.5 | 49.1 | A | 21.7 | 0.1 | 64 36 1 | Ca 47%, O 37%, Ge 16% |
| 208.1 | 48.0 | A | 115 | 0.6 | 89 9 3 | Ca 50%, O 48% |
| 211.3 | 47.3 | A | 4.70 | 0.0 | 0 20 80 | O 65%, Ca 23% |
| 217.2 | 46.0 | A | 158 | 0.8 | 24 72 5 | O 61%, Ca 33% |
| 218.3 | 45.8 | A | 65.3 | 0.3 | 25 62 13 | Ca 46%, O 45% |
| 224.2 | 44.6 | A | 4.14 | 0.0 | 43 47 10 | O 48%, Ca 45% |
| 227.6 | 43.9 | A | 119 | 0.6 | 45 35 20 | O 59%, Ca 36% |
| 232.4 | 43.0 | A | 116 | 0.6 | 95 2 3 | O 51%, Ca 40% |
| 234.9 | 42.6 | A | 72.0 | 0.4 | 35 25 39 | O 58%, Ca 34% |
| 239.1 | 41.8 | A | 537 | 2.7 | 55 40 5 | O 50%, Ca 42% |
| 247.0 | 40.5 | A | 156 | 0.8 | 82 17 1 | Ca 54%, O 40% |
| 249.2 | 40.1 | A | 40.7 | 0.2 | 37 56 8 | Ca 50%, O 43% |
| 252.2 | 39.7 | A | 60.1 | 0.3 | 51 39 10 | O 47%, Ca 39% |
| 255.1 | 39.2 | A | 57.8 | 0.3 | 0 18 82 | O 51%, Ca 41% |
| 257.7 | 38.8 | A | 63.3 | 0.3 | 78 0 22 | Ca 41%, O 38%, Ge 21% |
| 265.0 | 37.7 | A | 124 | 0.6 | 62 6 32 | O 60%, Ca 34% |
| 270.4 | 37.0 | A | 183 | 0.9 | 81 5 14 | O 52%, Ca 43% |
| 273.3 | 36.6 | A | 42.3 | 0.2 | 0 95 5 | O 53%, Ca 43% |
| 284.7 | 35.1 | A | 91.5 | 0.5 | 59 7 33 | Ca 51%, O 44% |
| 288.5 | 34.7 | A | 14.6 | 0.1 | 19 28 53 | O 92%; turns O₂ groups |
| 289.4 | 34.6 | A | 149 | 0.7 | 15 30 54 | O 52%, Ca 40% |
| 294.8 | 33.9 | A | 232 | 1.2 | 0 94 6 | Ca 59%, O 33% |
| 300.1 | 33.3 | A | 6.40 | 0.0 | 15 0 85 | Ca 52%, O 47% |
| 304.4 | 32.9 | A | 100 | 0.5 | 65 33 2 | Ca 52%, O 40% |
| 306.1 | 32.7 | A | 187 | 0.9 | 39 59 2 | O 50%, Ca 40% |
| 311.6 | 32.1 | A | 150 | 0.7 | 95 0 4 | O 51%, Ca 42% |
| 322.3 | 31.0 | A | 123 | 0.6 | 2 98 0 | O 55%, Ca 34% |
| 322.9 | 31.0 | A | 107 | 0.5 | 49 50 0 | O 48%, Ca 38% |
| 330.0 | 30.3 | A | 37.5 | 0.2 | 45 2 53 | O 62%, Ca 32% |
| 342.6 | 29.2 | A | 58.2 | 0.3 | 7 92 1 | O 76%, Ca 16%; bends GeO₄ groups |
| 344.2 | 29.1 | A | 105 | 0.5 | 66 32 2 | O 58%, Ca 36% |
| 352.6 | 28.4 | A | 161 | 0.8 | 30 54 17 | O 78%; bends GeO₄ groups |
| 361.9 | 27.6 | A | 110 | 0.5 | 9 89 2 | O 73%, Ca 17%; bends GeO₄ groups |
| 366.0 | 27.3 | A | 56.9 | 0.3 | 68 11 20 | O 83%; bends GeO₄ groups |
| 376.7 | 26.5 | A | 18.3 | 0.1 | 21 62 16 | O 79%; bends GeO₄ groups |
| 380.6 | 26.3 | A | 102 | 0.5 | 4 92 5 | O 77%, Ge 16%; bends GeO₄ groups |
| 385.8 | 25.9 | A | 759 | 3.8 | 15 82 3 | O 76%; bends GeO₄ groups |
| 392.1 | 25.5 | A | 217 | 1.1 | 63 12 25 | O 75%, Ca 17%; bends GeO₄ groups |
| 396.7 | 25.2 | A | 159 | 0.8 | 4 88 8 | O 73%, Ge 18%; bends GeO₄ groups |
| 401.1 | 24.9 | A | 609 | 3.0 | 78 16 6 | O 83%; bends GeO₄ groups |
| 410.2 | 24.4 | A | 350 | 1.7 | 51 49 0 | O 80%; bends GeO₄ groups |
| 415.7 | 24.1 | A | 122 | 0.6 | 29 71 0 | O 85%; bends GeO₄ groups |
| 421.3 | 23.7 | A | 618 | 3.1 | 15 42 43 | O 85%; bends GeO₄ groups |
| 436.6 | 22.9 | A | 298 | 1.5 | 69 31 0 | O 75%; bends GeO₄ groups |
| 444.0 | 22.5 | A | 675 | 3.4 | 0 19 81 | O 83%; bends GeO₄ groups |
| 459.1 | 21.8 | A | 353 | 1.8 | 54 23 23 | O 81%; bends GeO₄ groups |
| 466.2 | 21.4 | A | 145 | 0.7 | 85 15 0 | O 87%; bends GeO₄ groups |
| 470.6 | 21.3 | A | 63.3 | 0.3 | 25 24 51 | O 83%; bends GeO₄ groups |
| 485.6 | 20.6 | A | 9.84 | 0.0 | 0 44 56 | O 81%; bends GeO₄ groups |
| 667.4 | 15.0 | A | 305 | 1.5 | 1 86 13 | O 85%; stretches Ge–O out of phase |
| 676.4 | 14.8 | A | 385 | 1.9 | 0 93 7 | O 94%; bends O₃ groups |
| 686.4 | 14.6 | A | 247 | 1.2 | 1 90 9 | O 90%; stretches Ge–O out of phase |
| 693.1 | 14.4 | A | 633 | 3.2 | 92 4 4 | O 82%, Ge 17%; stretches Ge–O out of phase |
| 699.5 | 14.3 | A | 189 | 0.9 | 21 48 31 | O 84%, Ge 15%; stretches Ge–O out of phase |
| 704.3 | 14.2 | A | 771 | 3.8 | 94 6 0 | O 84%, Ge 16%; stretches Ge–O out of phase |
| 723.3 | 13.8 | A | 139 | 0.7 | 3 34 63 | O 83%, Ge 17%; stretches Ge–O out of phase |
| 734.2 | 13.6 | A | 452 | 2.3 | 70 3 27 | O 87%; stretches Ge–O |
| 739.0 | 13.5 | A | 262 | 1.3 | 88 1 11 | O 85%; stretches Ge–O |
| 743.4 | 13.5 | A | 198 | 1.0 | 5 27 68 | O 86%; stretches Ge–O |
| 761.3 | 13.1 | A | 304 | 1.5 | 25 20 55 | O 91%; stretches Ge–O |
| 767.7 | 13.0 | A | 366 | 1.8 | 25 73 1 | O 92%; stretches Ge–O |
| 776.3 | 12.9 | A | 283 | 1.4 | 28 33 39 | O 84%, Ge 16%; stretches Ge–O out of phase |
| 782.9 | 12.8 | A | 236 | 1.2 | 5 53 42 | O 90%; stretches Ge–O |
| 796.7 | 12.6 | A | 536 | 2.7 | 21 41 39 | O 82%, Ge 17%; stretches Ge–O out of phase |
| 798.9 | 12.5 | A | 250 | 1.2 | 2 0 98 | O 92%; stretches Ge–O |
| 807.2 | 12.4 | A | 347 | 1.7 | 6 35 59 | O 92%; stretches Ge–O |
| 887.2 | 11.3 | A | 645 | 3.2 | 100 0 0 | O 100%; stretches O–O out of phase |
| 1090.7 | 9.2 | A | 1.92 | 0.0 | 58 34 8 | O 100%; stretches O–O symmetrically |
| 1183.0 | 8.5 | A | 3762 | 18.7 | 92 3 6 | O 100%; stretches O–O |
| 1403.9 | 7.1 | A | 326 | 1.6 | 84 11 5 | O 100%; stretches O–O |
| 1582.3 | 6.3 | A | 18.4 | 0.1 | 12 74 15 | O 100%; stretches O–O |
| 1600.9 | 6.2 | A | 0.454 | 0.0 | 34 1 65 | O 100%; stretches O–O |

The mode at 3 cm⁻¹ (A) can't be told from zero, as the noise in the force constants is worth up to 14 cm⁻¹ there.

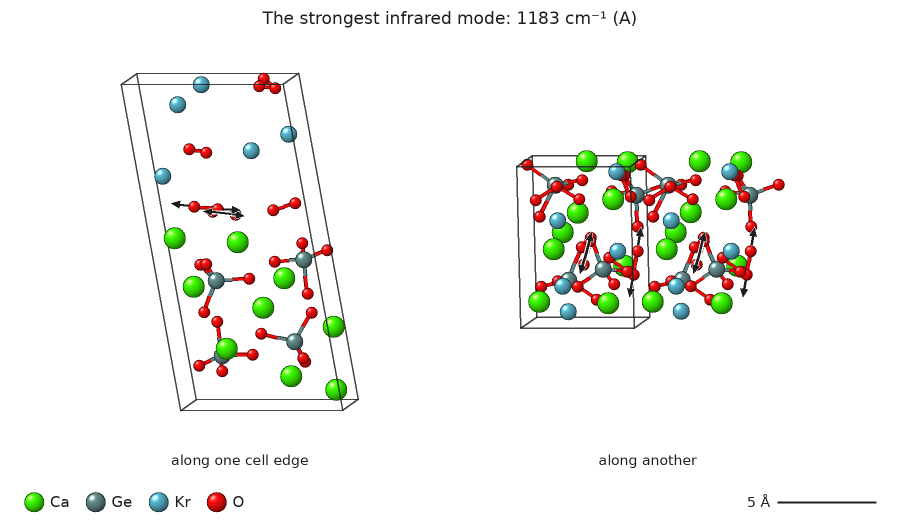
The strongest infrared mode of polymorph S36 of Ca9Ge4Kr5O27, at 1183 cm⁻¹ (A). Its kinetic energy and motion: O 100%; stretches O–O. The arrows give the atoms' displacements, much enlarged and seen along two edges of the cell. Those under 15% of the largest are left out.

## The spectrum

A line's oscillator tensor is S(αβ) = 4π(e²/4πε₀) p(α) p(β)/V, with e²/4πε₀ = 14.400 eV Å and V = 800.05 Å³, times 521.47² to put it in cm⁻². With ε∞, from the permittivity's run, in the last row:

| cm⁻¹ | S xx | yy | zz | yz | xz | xy |
| --- | --- | --- | --- | --- | --- | --- |
| 15.3 | 106 | 147 | 160 | -153 | 130 | -125 |
| 19.7 | 5 | 18 | 56 | -32 | 17 | -9 |
| 22.3 | 928 | 1134 | 991 | -1060 | 959 | -1026 |
| 27.5 | 30 | 96 | 172 | -128 | 72 | -53 |
| 29.5 | 3 | 2 | 14 | -6 | -6 | 3 |
| 32.2 | 6 | 60 | 65 | -62 | 20 | -20 |
| 35.4 | 1 | 28 | 5 | -12 | -2 | 6 |
| 36.7 | 18 | 3 | 1 | 2 | -5 | -7 |
| 39.7 | 29 | 27 | 55 | -39 | 40 | -28 |
| 41.0 | 48 | 26 | 12 | -18 | 24 | -35 |
| 41.9 | 24 | 6 | 7 | -7 | 13 | -13 |
| 44.7 | 40 | 2 | 3 | 2 | 10 | 8 |
| 47.6 | 29 | 5 | 25 | -11 | 27 | -12 |
| 50.4 | 7 | 1 | 0 | 0 | -2 | -2 |
| 53.6 | 528 | 128 | 118 | -123 | 249 | -261 |
| 56.2 | 34 | 22 | 1 | -5 | 6 | -27 |
| 59.6 | 0 | 40 | 0 | 2 | 0 | -2 |
| 62.4 | 20 | 7 | 3 | -5 | 8 | -12 |
| 65.5 | 4 | 3 | 0 | 0 | 0 | 4 |
| 69.9 | 33 | 11 | 14 | 12 | -21 | -19 |
| 73.0 | 339 | 172 | 96 | -129 | -180 | 242 |
| 73.4 | 739 | 0 | 85 | -4 | -251 | 10 |
| 77.1 | 867 | 309 | 0 | -12 | 20 | -518 |
| 78.4 | 20 | 226 | 50 | -106 | 32 | -67 |
| 79.3 | 38 | 268 | 10 | -51 | 19 | -101 |
| 82.9 | 1021 | 675 | 239 | -402 | -494 | 830 |
| 85.2 | 175 | 402 | 2 | -28 | 18 | -265 |
| 88.1 | 2431 | 12 | 0 | -2 | 29 | -169 |
| 93.4 | 372 | 103 | 0 | 2 | -5 | -196 |
| 99.6 | 2 | 0 | 6 | -1 | -3 | 0 |
| 101.0 | 52 | 1 | 8 | 2 | -20 | -5 |
| 104.2 | 527 | 171 | 56 | -98 | -172 | 300 |
| 106.1 | 877 | 2 | 32 | -7 | -168 | 38 |
| 108.9 | 5 | 134 | 346 | -215 | 42 | -26 |
| 114.7 | 990 | 71 | 12 | -29 | -107 | 265 |
| 116.6 | 97 | 0 | 7 | 0 | -27 | 0 |
| 120.7 | 15 | 1989 | 23 | -216 | 19 | -175 |
| 124.5 | 387 | 29 | 135 | -62 | 229 | -105 |
| 127.9 | 2793 | 1457 | 3 | -62 | 86 | -2017 |
| 131.1 | 71 | 544 | 257 | -374 | 135 | -197 |
| 134.0 | 3534 | 14 | 16 | -15 | 240 | -225 |
| 138.5 | 626 | 239 | 18 | -65 | 106 | -387 |
| 139.5 | 444 | 3495 | 300 | -1025 | 365 | -1246 |
| 146.1 | 137 | 421 | 88 | -193 | -110 | 240 |
| 154.4 | 2337 | 41 | 48 | -44 | 335 | -308 |
| 156.3 | 919 | 563 | 57 | 179 | -228 | -719 |
| 159.5 | 13131 | 266 | 3 | -29 | 205 | -1869 |
| 161.7 | 79 | 476 | 555 | 514 | 210 | 194 |
| 165.1 | 5647 | 1795 | 460 | -909 | 1612 | -3184 |
| 169.5 | 137 | 1477 | 44 | 255 | -78 | -449 |
| 172.1 | 1630 | 2021 | 545 | -1050 | 943 | -1815 |
| 175.0 | 847 | 10 | 33 | -18 | -168 | 91 |
| 180.4 | 1805 | 40 | 958 | 195 | -1315 | -268 |
| 185.0 | 148 | 3 | 8 | -5 | -35 | 22 |
| 188.3 | 832 | 871 | 172 | 387 | -378 | -852 |
| 191.2 | 2001 | 755 | 2194 | 1287 | -2095 | -1229 |
| 194.9 | 1114 | 628 | 33 | -144 | -192 | 836 |
| 198.2 | 475 | 472 | 48 | -150 | -151 | 474 |
| 201.9 | 696 | 787 | 1259 | 996 | 936 | 740 |
| 203.5 | 868 | 491 | 8 | -63 | -83 | 653 |
| 208.1 | 6439 | 643 | 188 | -347 | 1099 | -2035 |
| 211.3 | 0 | 61 | 236 | -120 | 7 | -3 |
| 217.2 | 2356 | 7156 | 455 | 1805 | -1036 | -4106 |
| 218.3 | 1050 | 2553 | 520 | 1152 | 738 | 1637 |
| 224.2 | 113 | 123 | 26 | 56 | -54 | -117 |
| 227.6 | 3362 | 2637 | 1514 | 1998 | 2256 | 2978 |
| 232.4 | 6980 | 162 | 188 | 174 | 1146 | 1062 |
| 234.9 | 1597 | 1152 | 1792 | 1437 | 1692 | 1357 |
| 239.1 | 18594 | 13613 | 1642 | 4728 | -5526 | -15910 |
| 247.0 | 8064 | 1713 | 80 | 371 | 804 | 3717 |
| 249.2 | 936 | 1431 | 197 | 531 | -430 | -1158 |
| 252.2 | 1942 | 1470 | 381 | 749 | 860 | 1690 |
| 255.1 | 1 | 643 | 3000 | 1389 | -48 | -22 |
| 257.7 | 3113 | 1 | 880 | -27 | 1655 | -52 |
| 265.0 | 4855 | 447 | 2525 | -1062 | -3501 | 1472 |
| 270.4 | 9311 | 596 | 1658 | -994 | 3929 | -2356 |
| 273.3 | 2 | 2529 | 136 | 586 | -15 | -65 |
| 284.7 | 3432 | 427 | 1911 | 903 | 2561 | 1211 |
| 288.5 | 178 | 258 | 487 | -355 | -295 | 214 |
| 289.4 | 1452 | 2847 | 5084 | -3805 | 2717 | -2033 |
| 294.8 | 3 | 13733 | 899 | -3513 | -51 | 199 |
| 300.1 | 62 | 0 | 342 | -10 | -145 | 4 |
| 304.4 | 4120 | 2096 | 110 | -481 | 674 | -2939 |
| 306.1 | 4657 | 6931 | 219 | -1232 | 1010 | -5681 |
| 311.6 | 9024 | 39 | 389 | -124 | -1874 | 595 |
| 322.3 | 144 | 7601 | 2 | 110 | 15 | 1045 |
| 322.9 | 3320 | 3399 | 15 | 228 | 226 | 3359 |
| 330.0 | 1074 | 45 | 1247 | -237 | 1157 | -220 |
| 342.6 | 265 | 3382 | 23 | 278 | -78 | -946 |
| 344.2 | 4397 | 2107 | 111 | -483 | -697 | 3044 |
| 352.6 | 3025 | 5469 | 1683 | 3034 | 2257 | 4068 |
| 361.9 | 625 | 6180 | 141 | 933 | -297 | -1966 |
| 366.0 | 2458 | 410 | 722 | -544 | -1332 | 1004 |
| 376.7 | 245 | 718 | 189 | -368 | -215 | 420 |
| 380.6 | 231 | 5922 | 305 | -1343 | 265 | -1169 |
| 385.8 | 6949 | 39276 | 1648 | -8044 | -3384 | 16521 |
| 392.1 | 8616 | 1604 | 3446 | 2351 | -5449 | -3718 |
| 396.7 | 384 | 8852 | 801 | -2663 | -555 | 1844 |
| 401.1 | 30080 | 6143 | 2200 | 3676 | -8135 | -13594 |
| 410.2 | 11171 | 10894 | 24 | -507 | -513 | 11031 |
| 415.7 | 2271 | 5441 | 0 | -30 | 20 | -3515 |
| 421.3 | 5883 | 16329 | 16797 | 16561 | 9941 | 9801 |
| 436.6 | 12990 | 5841 | 1 | 63 | -94 | -8710 |
| 444.0 | 100 | 8122 | 34363 | -16706 | -1855 | 902 |
| 459.1 | 11979 | 5147 | 5157 | 5152 | 7860 | 7852 |
| 466.2 | 7757 | 1406 | 3 | -68 | -160 | 3303 |
| 470.6 | 991 | 946 | 2054 | -1394 | 1427 | -968 |
| 485.6 | 3 | 273 | 345 | -307 | 31 | -28 |
| 667.4 | 150 | 16620 | 2476 | -6416 | -610 | 1581 |
| 676.4 | 52 | 22673 | 1586 | -5996 | -288 | 1091 |
| 686.4 | 162 | 13983 | 1412 | -4444 | 478 | -1504 |
| 693.1 | 36894 | 1402 | 1660 | 1526 | 7826 | 7192 |
| 699.5 | 2499 | 5789 | 3665 | 4606 | -3026 | -3804 |
| 704.3 | 45839 | 2791 | 21 | -240 | 971 | -11311 |
| 723.3 | 265 | 3003 | 5476 | 4055 | 1205 | 893 |
| 734.2 | 19978 | 959 | 7600 | -2699 | 12322 | -4377 |
| 739.0 | 14489 | 224 | 1818 | 639 | 5133 | 1803 |
| 743.4 | 630 | 3335 | 8518 | -5330 | -2316 | 1449 |
| 761.3 | 4766 | 3882 | 10502 | 6385 | 7075 | 4302 |
| 767.7 | 5808 | 16952 | 341 | 2403 | 1406 | 9923 |
| 776.3 | 5023 | 5937 | 6887 | 6395 | -5882 | -5461 |
| 782.9 | 769 | 7883 | 6213 | -6999 | 2186 | -2462 |
| 796.7 | 6960 | 13711 | 13133 | 13419 | -9560 | -9769 |
| 798.9 | 266 | 16 | 15485 | -496 | -2030 | 65 |
| 807.2 | 1300 | 7654 | 12946 | -9954 | -4103 | 3154 |
| 887.2 | 40506 | 25 | 146 | -60 | -2433 | 1005 |
| 1090.7 | 70 | 42 | 10 | -20 | -26 | 54 |
| 1183.0 | 217503 | 6154 | 13691 | -9179 | 54569 | -36586 |
| 1403.9 | 17196 | 2327 | 1070 | -1578 | 4289 | -6326 |
| 1582.3 | 134 | 859 | 168 | 380 | 150 | 339 |
| 1600.9 | 10 | 0 | 19 | -2 | 14 | -1 |
| ε∞ | 2.849 | 2.509 | 2.288 | -0.014 | 0.086 | -0.073 |

Each line is a damped oscillator, which adds S/(ω₀² − ω² − iγω) to ε∞. A harmonic calculation gives no γ, so for drawing and tabulating the curves it is set to 3 cm⁻¹ plus 2% of ω₀, which is a setting and not a result. The peaks' heights rest on that, and their areas don't. With the complex index N = √ε, the reflectivity at normal incidence is |(N − 1)/(N + 1)|² and the absorption coefficient is 4πω Im N, with ω in cm⁻¹. Where a line is strong enough for its longitudinal frequency to lie well above it compared with the damping, the real part of the permittivity along its polarisation is negative over much of the range between the two, so light of that polarisation is strongly reflected there (a reststrahlen band), with a peak reflectivity that depends on the assumed damping. The permittivity has off-diagonal entries, which mix the polarisations, so these curves from its diagonal are approximate.

| cm⁻¹ | ε xx (real, imaginary) | ε yy (real, imaginary) | ε zz (real, imaginary) | Reflectivity along x, y, z (%) | Mean absorption (cm⁻¹) |
| --- | --- | --- | --- | --- | --- |
| 20 | 14.63, 4.98 | 13.43, 6.30 | 10.18, 6.19 | 35.9 35.6 32.0 | 202 |
| 40 | 8.45, 0.84 | 4.88, 0.60 | 2.40, 0.67 | 24.0 14.4 5.5 | 82.7 |
| 60 | 8.73, 0.61 | 5.84, 0.39 | 3.13, 0.13 | 24.5 17.3 7.7 | 55.7 |
| 80 | 9.16, 3.13 | 6.05, 2.41 | 3.46, 0.45 | 27.0 19.9 9.3 | 373 |
| 100 | 7.83, 1.29 | 6.01, 0.38 | 3.64, 0.16 | 22.8 17.7 9.8 | 146 |
| 120 | 9.19, 1.56 | 7.62, 3.40 | 3.63, 0.20 | 25.8 24.6 9.8 | 458 |
| 140 | 6.77, 2.98 | 4.32, 4.91 | 3.59, 0.51 | 22.4 23.6 9.8 | 1025 |
| 160 | 5.37, 15.91 | 6.20, 1.90 | 4.28, 0.73 | 45.5 19.6 12.5 | 1972 |
| 180 | 3.85, 3.13 | 4.70, 0.92 | 4.00, 1.15 | 17.4 14.1 12.2 | 936 |
| 200 | 6.47, 2.81 | 6.19, 1.74 | 3.49, 1.13 | 21.5 19.3 10.5 | 994 |
| 220 | 6.31, 3.44 | 3.77, 5.03 | 3.63, 0.91 | 22.4 23.8 10.5 | 1862 |
| 240 | 1.74, 12.39 | 2.37, 8.06 | 2.90, 1.58 | 43.3 33.9 10.0 | 4531 |
| 260 | 1.76, 3.88 | 2.94, 1.23 | 2.83, 1.71 | 20.5 8.9 10.3 | 2133 |
| 280 | 1.40, 2.12 | 5.13, 1.49 | 3.28, 1.13 | 11.6 16.2 9.8 | 1630 |
| 300 | 4.18, 2.42 | 2.77, 4.06 | 1.59, 0.82 | 15.7 20.3 3.5 | 2415 |
| 320 | 1.34, 2.23 | 4.02, 3.67 | 2.52, 0.28 | 12.4 19.4 5.3 | 2312 |
| 340 | 3.23, 1.49 | 4.36, 2.09 | 2.88, 0.29 | 10.6 15.3 6.8 | 1392 |
| 360 | 3.41, 1.29 | 4.52, 2.94 | 3.10, 0.44 | 10.6 17.9 7.8 | 1699 |
| 380 | 5.75, 2.06 | 8.07, 6.86 | 3.84, 0.67 | 18.7 31.0 10.9 | 2733 |
| 400 | 3.84, 8.38 | -0.16, 5.33 | 3.51, 1.33 | 33.3 32.6 11.0 | 6108 |
| 420 | 0.01, 3.15 | -0.72, 5.35 | 4.28, 3.85 | 24.6 35.3 20.3 | 6796 |
| 440 | 0.07, 2.62 | -0.57, 2.66 | 4.48, 4.93 | 21.9 28.5 23.8 | 6374 |
| 460 | 1.04, 3.15 | -0.51, 1.57 | -0.37, 1.89 | 18.8 27.3 24.8 | 6120 |
| 480 | 0.26, 0.61 | 0.08, 0.39 | 0.54, 0.44 | 10.1 17.9 3.7 | 2265 |
| 500 | 1.30, 0.21 | 0.80, 0.17 | 1.21, 0.15 | 0.6 0.5 0.4 | 533 |
| 520 | 1.83, 0.13 | 1.26, 0.11 | 1.58, 0.09 | 2.3 0.4 1.3 | 286 |
| 540 | 2.20, 0.10 | 1.59, 0.09 | 1.81, 0.06 | 3.8 1.4 2.2 | 207 |
| 560 | 2.50, 0.09 | 1.87, 0.08 | 1.98, 0.05 | 5.1 2.4 2.9 | 179 |
| 580 | 2.77, 0.09 | 2.12, 0.09 | 2.12, 0.05 | 6.2 3.5 3.5 | 177 |
| 600 | 3.04, 0.10 | 2.39, 0.10 | 2.25, 0.05 | 7.4 4.6 4.0 | 200 |
| 620 | 3.35, 0.14 | 2.72, 0.16 | 2.39, 0.06 | 8.6 6.0 4.6 | 266 |
| 640 | 3.76, 0.21 | 3.25, 0.32 | 2.56, 0.08 | 10.3 8.3 5.3 | 454 |
| 660 | 4.43, 0.42 | 4.29, 1.45 | 2.81, 0.25 | 12.8 13.7 6.5 | 1435 |
| 680 | 5.84, 1.51 | 1.78, 3.13 | 2.76, 0.45 | 18.1 16.7 6.5 | 3979 |
| 700 | 3.40, 5.36 | 1.00, 1.50 | 2.71, 0.64 | 24.9 8.4 6.6 | 5978 |
| 720 | 1.53, 1.91 | 1.59, 0.69 | 3.11, 0.83 | 10.0 2.9 8.5 | 3545 |
| 740 | 0.91, 2.68 | 2.08, 0.71 | 2.58, 1.46 | 16.7 4.5 8.7 | 5152 |
| 760 | 1.50, 1.22 | 2.61, 1.39 | 2.48, 1.35 | 5.6 8.5 8.0 | 4125 |
| 780 | 1.42, 0.91 | 1.38, 1.68 | 2.37, 1.55 | 3.7 8.7 8.6 | 4819 |
| 800 | 1.59, 0.74 | 0.87, 1.45 | 1.31, 2.56 | 3.1 8.7 14.5 | 6076 |
| 820 | 1.91, 0.27 | 0.75, 0.43 | 0.50, 0.68 | 2.8 1.8 5.9 | 2583 |
| 840 | 2.35, 0.21 | 1.19, 0.15 | 1.10, 0.21 | 4.5 0.3 0.3 | 831 |
| 860 | 2.82, 0.36 | 1.43, 0.08 | 1.40, 0.10 | 6.6 0.8 0.7 | 664 |
| 880 | 3.26, 1.55 | 1.58, 0.06 | 1.57, 0.07 | 10.9 1.3 1.3 | 1723 |
| 900 | 1.28, 0.92 | 1.69, 0.04 | 1.67, 0.05 | 3.7 1.7 1.6 | 1577 |
| 920 | 1.83, 0.25 | 1.77, 0.03 | 1.76, 0.03 | 2.4 2.0 2.0 | 442 |
| 940 | 2.14, 0.13 | 1.84, 0.02 | 1.82, 0.03 | 3.6 2.3 2.2 | 243 |
| 960 | 2.34, 0.09 | 1.90, 0.02 | 1.87, 0.02 | 4.4 2.5 2.4 | 177 |
| 980 | 2.49, 0.07 | 1.94, 0.02 | 1.92, 0.02 | 5.0 2.7 2.6 | 148 |
| 1000 | 2.62, 0.07 | 1.98, 0.02 | 1.95, 0.02 | 5.6 2.9 2.7 | 136 |
| 1020 | 2.75, 0.07 | 2.02, 0.01 | 1.98, 0.01 | 6.1 3.0 2.9 | 135 |
| 1040 | 2.88, 0.08 | 2.05, 0.01 | 2.01, 0.01 | 6.7 3.2 3.0 | 144 |
| 1060 | 3.03, 0.10 | 2.09, 0.01 | 2.04, 0.01 | 7.3 3.3 3.1 | 166 |
| 1080 | 3.21, 0.13 | 2.11, 0.01 | 2.07, 0.01 | 8.1 3.4 3.2 | 209 |
| 1100 | 3.45, 0.19 | 2.14, 0.01 | 2.10, 0.02 | 9.0 3.5 3.4 | 285 |
| 1120 | 3.80, 0.31 | 2.17, 0.02 | 2.13, 0.02 | 10.4 3.7 3.5 | 436 |
| 1140 | 4.38, 0.62 | 2.21, 0.02 | 2.18, 0.04 | 12.8 3.8 3.7 | 812 |
| 1160 | 5.45, 1.75 | 2.25, 0.06 | 2.26, 0.11 | 17.4 4.0 4.1 | 2075 |
| 1180 | 3.93, 6.59 | 2.22, 0.19 | 2.17, 0.42 | 28.6 4.0 4.1 | 7776 |
| 1200 | -0.84, 2.62 | 2.10, 0.08 | 1.88, 0.17 | 31.5 3.4 2.5 | 7185 |
| 1220 | 0.33, 0.80 | 2.15, 0.03 | 1.96, 0.05 | 9.3 3.6 2.8 | 2786 |
| 1240 | 1.02, 0.37 | 2.18, 0.01 | 2.02, 0.03 | 0.8 3.7 3.0 | 1001 |
| 1260 | 1.41, 0.21 | 2.21, 0.01 | 2.05, 0.02 | 0.9 3.8 3.1 | 514 |
| 1280 | 1.66, 0.14 | 2.22, 0.01 | 2.07, 0.01 | 1.7 3.9 3.2 | 324 |
| 1300 | 1.84, 0.10 | 2.24, 0.01 | 2.09, 0.01 | 2.3 4.0 3.3 | 234 |
| 1320 | 1.97, 0.08 | 2.25, 0.01 | 2.10, 0.01 | 2.9 4.0 3.4 | 188 |
| 1340 | 2.09, 0.08 | 2.27, 0.01 | 2.11, 0.01 | 3.3 4.1 3.4 | 173 |
| 1360 | 2.20, 0.09 | 2.28, 0.01 | 2.12, 0.01 | 3.8 4.1 3.5 | 200 |
| 1380 | 2.32, 0.15 | 2.30, 0.02 | 2.14, 0.01 | 4.3 4.2 3.5 | 349 |
| 1400 | 2.28, 0.40 | 2.30, 0.05 | 2.14, 0.03 | 4.5 4.2 3.5 | 932 |
| 1420 | 2.04, 0.21 | 2.27, 0.03 | 2.13, 0.01 | 3.2 4.1 3.5 | 533 |
| 1440 | 2.13, 0.08 | 2.28, 0.01 | 2.14, 0.01 | 3.5 4.1 3.5 | 208 |
| 1460 | 2.21, 0.05 | 2.29, 0.01 | 2.15, 0.00 | 3.8 4.2 3.6 | 119 |
| 1480 | 2.26, 0.03 | 2.31, 0.00 | 2.15, 0.00 | 4.0 4.2 3.6 | 83.9 |
| 1500 | 2.30, 0.02 | 2.31, 0.00 | 2.16, 0.00 | 4.2 4.3 3.6 | 66.3 |
| 1520 | 2.34, 0.02 | 2.32, 0.00 | 2.16, 0.00 | 4.4 4.3 3.6 | 56.5 |
| 1540 | 2.37, 0.02 | 2.33, 0.00 | 2.17, 0.00 | 4.5 4.3 3.7 | 52.3 |
| 1560 | 2.39, 0.02 | 2.34, 0.01 | 2.17, 0.00 | 4.6 4.4 3.7 | 57.6 |
| 1580 | 2.41, 0.02 | 2.34, 0.02 | 2.18, 0.00 | 4.7 4.4 3.7 | 81.7 |
| 1600 | 2.43, 0.01 | 2.33, 0.01 | 2.18, 0.00 | 4.8 4.4 3.7 | 56.3 |
| 1620 | 2.45, 0.01 | 2.34, 0.00 | 2.18, 0.00 | 4.9 4.4 3.7 | 38.5 |
| 1640 | 2.47, 0.01 | 2.35, 0.00 | 2.19, 0.00 | 4.9 4.4 3.7 | 31.6 |
| 1660 | 2.48, 0.01 | 2.35, 0.00 | 2.19, 0.00 | 5.0 4.4 3.7 | 27.8 |
| 1680 | 2.50, 0.01 | 2.36, 0.00 | 2.19, 0.00 | 5.1 4.5 3.8 | 25.3 |
| 1700 | 2.51, 0.01 | 2.36, 0.00 | 2.20, 0.00 | 5.1 4.5 3.8 | 23.3 |
| 1720 | 2.52, 0.01 | 2.37, 0.00 | 2.20, 0.00 | 5.2 4.5 3.8 | 21.7 |
| 1740 | 2.53, 0.01 | 2.37, 0.00 | 2.20, 0.00 | 5.2 4.5 3.8 | 20.3 |
| 1760 | 2.55, 0.01 | 2.37, 0.00 | 2.20, 0.00 | 5.3 4.5 3.8 | 19.1 |
| 1780 | 2.56, 0.01 | 2.38, 0.00 | 2.21, 0.00 | 5.3 4.5 3.8 | 18.1 |
| 1800 | 2.56, 0.00 | 2.38, 0.00 | 2.21, 0.00 | 5.3 4.6 3.8 | 17.1 |
| 1820 | 2.57, 0.00 | 2.39, 0.00 | 2.21, 0.00 | 5.4 4.6 3.8 | 16.3 |
| 1840 | 2.58, 0.00 | 2.39, 0.00 | 2.21, 0.00 | 5.4 4.6 3.8 | 15.5 |
| 1860 | 2.59, 0.00 | 2.39, 0.00 | 2.21, 0.00 | 5.5 4.6 3.8 | 14.8 |

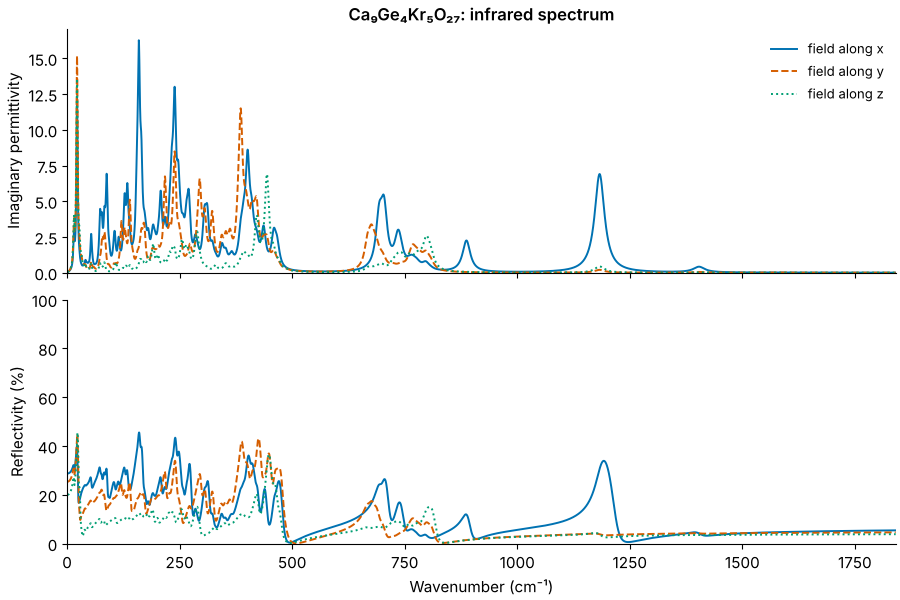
The imaginary permittivity (top) and the reflectivity at normal incidence (bottom) of polymorph S36 of Ca9Ge4Kr5O27, for light polarised along each Cartesian axis. Each line has an assumed width of 3 cm⁻¹ plus 2% of its frequency.

Without damping, the widest bands of negative permittivity are 1183–1219 cm⁻¹ along x; 422–432 cm⁻¹ along y; 444–455 cm⁻¹ along z.

## Error bars

The whole strength is 20100 ± 1 km/mol per formula unit. Worked out again, it changes by 0.1 with every frequency raised by 4.73%, as the tests moved the first frozen mode, with its noise added in quadrature; by 0.1 with the field's response from the other k-mesh. In quadrature those give 0.1.

The error bars are numerical, and rounded up. They leave out the functional's own error, which is usually the larger, and all effects of temperature.

## Limits

Widths are assumed. Overtones, combinations, free carriers and the shifts that a powder's grains cause are left out.
